# The statistical mechanics of Ca2Hf3Se8S24

The nominal charges in Ca2Hf3Se8S24 are Ca +2, Hf +4, Se +4 and S -2. This works out the orderings within each of its polymorphs, which polymorph is lowest at each temperature, and whether it would split into other compounds. These energies come from a learned interatomic potential, not from DFT, and are for static structures at zero pressure. Heights are in meV per atom above the lowest state that the search found. A structure is given by its space group, its conventional cell in Å and degrees, and one atom of each site, with its Wyckoff position and fractional coordinates. Wave vectors and meshes refer to the primitive cell that was calculated, which isn't always the one printed. An atom's neighbours are those within 1.2 times the distance of its nearest, with each distance scaled by the two atoms' covalent radii, and any within the sum of those radii.

## Exchanges

The energy in eV to exchange two atoms and relax, from the cheapest to the dearest exchange tried:
In S1, in a cell of 37 atoms: Ca with Se, 1.42 to 2.70; Ca with Hf, 1.38 to 2.21; Se with Hf, 2.54 to 4.44.
In S2, in a cell of 37 atoms: Ca with Se, 1.29 to 2.53; Ca with Hf, 1.61 to 2.75; Se with Hf, 2.44 to 4.56.
In S3, in a cell of 37 atoms: Ca with Se, 1.44 to 2.82; Ca with Hf, 1.59 to 2.69; Se with Hf, 1.73 to 4.57.
In S4, in a cell of 37 atoms: Ca with Se, 1.19 to 2.26; Ca with Hf, 1.75 to 2.31; Se with Hf, 2.28 to 4.22.
In S5, in a cell of 37 atoms: Ca with Se, 1.22 to 2.53; Ca with Hf, 1.72 to 2.07; Se with Hf, 2.38 to 5.16.
In S6, in a cell of 37 atoms: Ca with Se, 1.06 to 2.91; Ca with Hf, 1.26 to 2.74; Se with Hf, 2.66 to 3.98.
In S7, in a cell of 37 atoms: Ca with Se, 1.01 to 2.31; Ca with Hf, 1.33 to 1.95; Se with Hf, 2.68 to 4.83.
In S8, in a cell of 37 atoms: Ca with Se, 1.49 to 2.89; Ca with Hf, 1.45 to 2.20; Se with Hf, 2.02 to 3.96.
In S9, in a cell of 37 atoms: Ca with Se, 1.21 to 2.37; Ca with Hf, 1.46 to 2.62; Se with Hf, 1.88 to 4.53.
In S10, in a cell of 37 atoms: Ca with Se, 0.67 to 2.06; Ca with Hf, 1.40 to 1.78; Se with Hf, 1.78 to 4.08.
In S11, in a cell of 37 atoms: Ca with Se, 0.96 to 2.33; Ca with Hf, 1.99 to 2.53; Se with Hf, 1.64 to 4.03.
In S12, in a cell of 37 atoms: Ca with Se, 1.71 to 3.07; Ca with Hf, 1.30 to 2.18; Se with Hf, 2.18 to 3.76.

## Competing phases

72 phases of these elements were relaxed in the same potential. They are known or predicted structures, some with an element swapped. The lowest mixture of them with the composition Ca2Hf3Se8S24, by shares of the atoms, with formation energies in eV per atom:
0.1081 of CaS (Fm-3m), -2.4721
0.3243 of HfS3 (P21/m), -1.4177
0.3514 of S (Fddd), 0.0000
0.2162 of Se (P3221), 0.0000
The mixture's formation energy is -0.7271 and that of the lowest state of Ca2Hf3Se8S24 is -0.6187 eV per atom, so the crystal lies 108.4 meV/atom above the mixture at 0 K, without zero-point energy. At 0 K in this potential, Ca2Hf3Se8S24 is unstable against decomposition into CaS, HfS3, S and Se. A competing phase that the list lacks would raise that height.

Other phases, with the space group that each started in, its formation energy in eV per atom and its height in meV per atom above that mixture's plane:
S (P2/c) 0.002, +2
S (P21) 0.003, +3
S (P212121) 0.007, +7
Ca6HfS8 (Fm-3m) -2.341, +14
SeS7 (P1) 0.018, +18
Se (P21/c) 0.020, +20
Ca6SeS5 (C2/m) -2.442, +30
Se2S (C2) 0.032, +32
CaS2 (I4/mcm) -1.616, +32
Ca5SeS4 (C2/m) -2.437, +35
SeS (P1) 0.038, +38
SeS2 (P1) 0.039, +39
Ca4SeS3 (P2/c) -2.429, +44
Ca2HfS4 (Cmmm) -2.176, +47
Ca3SeS2 (P-3m1) -2.417, +55
Ca2SeS (R-3m) -2.392, +81
CaHfS3 (Pnma) -2.041, +82
HfS2 (P-3m1) -1.798, +92
Ca3Se2S (Immm) -2.367, +105
Ca4Se3S (P2/c) -2.356, +116
HfSe2S (P21/m) -1.301, +117
Ca5Se4S (Immm) -2.350, +122
HfS2 (C2/m) -1.766, +124
Ca6Se5S (C2/m) -2.346, +126
CaSe (Fm-3m) -2.327, +145
HfS2 (C2/m) -1.736, +154
Hf2SeS3 (P-3m1) -1.734, +156
HfSe5 (Cmcm) -0.780, +165
CaHf8S16 (P-3m1) -1.844, +169
HfSe3 (P21/m) -1.214, +203
Hf13S24 (P-1) -1.779, +213
HfSeS (P3m1) -1.673, +218
CaHf4S8 (R-3m) -1.897, +228
Hf2Se3S (P-3m1) -1.610, +280
Hf7S12 (P-1) -1.784, +305
HfSe2 (P-3m1) -1.552, +338
Hf5S8 (R-3m) -1.796, +385
Hf5S8 (C2/m) -1.758, +423
Hf2S3 (C2/m) -1.789, +479
Hf2S3 (Cc) -1.788, +481
CaHf4Se8 (R-3m) -1.643, +482
Ca6S5 (C2/m) -2.198, +499
Hf2S3 (R-3) -1.743, +525
Ca6Se5 (C2/m) -2.060, +637
Ca4S3 (R-3m) -2.067, +758
Hf2Se3 (Cc) -1.501, +768
Hf2Se3 (R-3) -1.477, +791
Hf2Se3 (P-31c) -1.477, +791
Ca4Se3 (R-3m) -1.936, +889
Hf3Se4 (P63/m) -1.433, +997
HfS (P-6m2) -1.756, +1079
Hf23Se25 (P1) -1.405, +1313
HfSe (P-6m2) -1.433, +1402
Hf3Se2 (I4/mmm) -1.109, +2294
Hf2S (P63/mmc) -1.215, +2566
Hf4SeS (P-6m2) -1.102, +2678
Hf2Se (P63/mmc) -0.997, +2783
Ca (Fm-3m) 0.000, +4944
Ca (P63/mmc) 0.002, +4947
Ca (Im-3m) 0.017, +4961
Hf (P63/mmc) 0.000, +5671
Hf (P6/mmm) 0.041, +5712
Hf (Fm-3m) 0.068, +5738
Hf (Im-3m) 0.191, +5861

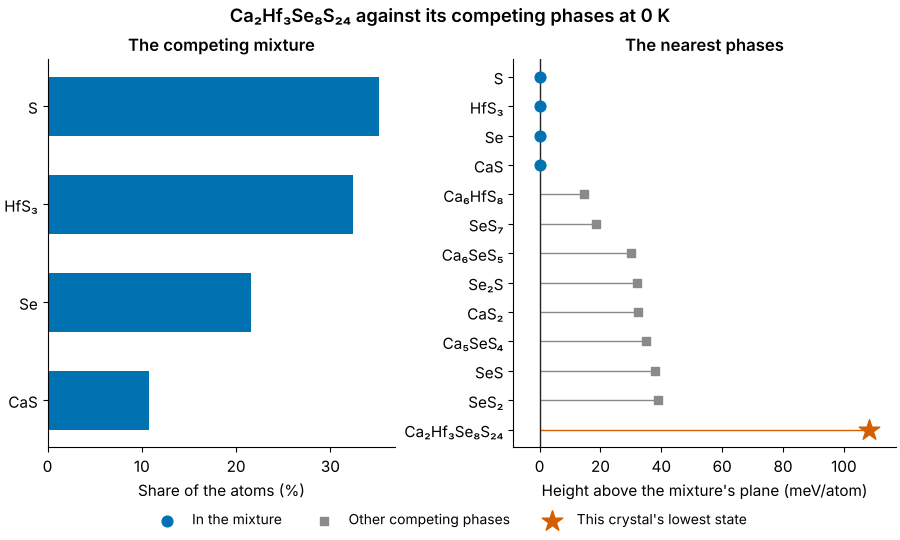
At 0 K the lowest state of Ca2Hf3Se8S24 lies 108.4 meV/atom above the lowest mixture of the competing phases that were tried, which by shares of the atoms is 35% S, 32% HfS3, 22% Se and 11% CaS. On the right, the lowest form of each nearby phase is set against a plane through the mixture's energies.

## The polymorphs against temperature

A polymorph is one ordered structure, or one framework with all its orderings, and states of nearly the same structure count as one. Its free energy is its static energy, with the free energy of its own orderings if it has any, plus harmonic vibrations, which for a framework are interpolated between those of up to three orderings. The symmetry copies of a framework's lowest ordering don't count as entropy in it. Polymorphs don't mix: at each temperature the crystal takes the one of lowest free energy. The harmonic estimate flatters floppy frameworks, above all when hot, and knows nothing of melting. Orderings are worked out for only a few frameworks at most, so any other polymorph has no entropy of mixing, and its free energy is an upper bound.

The polymorphs in order of free energy at 300 K, with the space group (at a tolerance of its own, so it can differ from the other tables') and the volume in Å³/atom of the lowest state, and the energy in meV per atom above the products: static, and then the free energy at 100, 300, 600 and 900 K:
S4, P1, 26.20: +109.5; +107.7, +104.4, +102.1, +128.3
S2, P1, 24.87: +108.6; +107.3, +105.0, +104.2, +132.0
S1, P1, 25.32: +108.4; +107.2, +105.1, +104.7, +132.8
S3, P1, 24.98: +109.0; +107.7, +105.2, +104.3, +131.9
S6, P1, 25.01: +110.5; +109.0, +106.3, +105.1, +132.4
S5, P1, 24.68: +110.0; +108.9, +107.1, +107.1, +135.7
S9, P1, 25.70: +112.3; +110.6, +107.8, +106.4, +133.4
S8, P1, 25.57: +111.8; +110.5, +108.1, +107.2, +134.9
S7, P1, 24.72: +111.3; +110.2, +108.3, +108.2, +136.6
S11, P1, 25.40: +113.1; +111.4, +108.4, +106.6, +133.4
S22, P1, 26.30: +114.5; +112.4, +108.4, +105.3, +130.6
S10, P1, 25.05: +113.0; +111.4, +108.5, +106.9, +133.9
S12, P1, 25.56: +113.3; +111.7, +108.8, +107.2, +134.2
S21, P1, 25.66: +114.4; +112.7, +109.4, +107.3, +133.7
S28, P1, 25.23: +115.5; +113.4, +110.0, +107.5, +133.5
S30, P1, 25.19: +115.5; +113.6, +110.2, +107.9, +134.0
S48, P1, 25.67: +117.6; +115.3, +111.4, +108.2, +133.5
S237, P1, 23.65: +126.8; +127.0, +128.0, +132.0, +164.6
S546, P1, 25.91: +133.9; +132.3, +129.6, +128.3, +155.5 (vibrations borrowed from the most alike state)

Would Ca2Hf3Se8S24 split into other compounds? At each temperature in K, its lowest polymorph, that polymorph's free energy in meV per atom above the products', so that it splits where this is positive, and the reaction:
0 (static): S1, +108.4; Ca2Hf3Se8S24 → 2 CaS + 3 HfS3 + 13 S + 8 Se
100: S1, +107.2; Ca2Hf3Se8S24 → 2 CaS + 3 HfS3 + 13 S + 8 Se
200: S4, +106.1; Ca2Hf3Se8S24 → 2 CaS + 3 HfS3 + 13 S + 8 Se
300: S4, +104.4; Ca2Hf3Se8S24 → 2 CaS + 3 HfS3 + 13 S + 8 Se
450: S4, +101.9; Ca2Hf3Se8S24 → 2 CaS + 3 HfS3 + 8 Se + 13 S
600: S4, +102.1; 8 Ca2Hf3Se8S24 → 16 CaS + 24 HfS3 + 64 Se + 13 S8 (gas)
750: S4, +111.8; 8 Ca2Hf3Se8S24 → 16 CaS + 24 HfS3 + 13 S8 (gas) + 8 Se8 (gas)
900: S4, +128.3; 8 Ca2Hf3Se8S24 → 16 CaS + 24 HfS3 + 13 S8 (gas) + 8 Se8 (gas)

In this potential, at 100, 200, 300 and 450 K Ca2Hf3Se8S24 is unstable, and would split into CaS, HfS3, S and Se; at 600 K it is unstable, and would split into CaS, HfS3, Se and S8 gas; at 750 and 900 K it is unstable, and would split into CaS, HfS3, S8 gas and Se8 gas. The products are the lowest mixture of the competing phases at each temperature, as ordered harmonic solids or ideal gases at 1 bar. There are no liquids, so a temperature at which a gas appears is rough. They form no solid solutions, which flatters a hot crystal. Nothing here says how fast it would split.

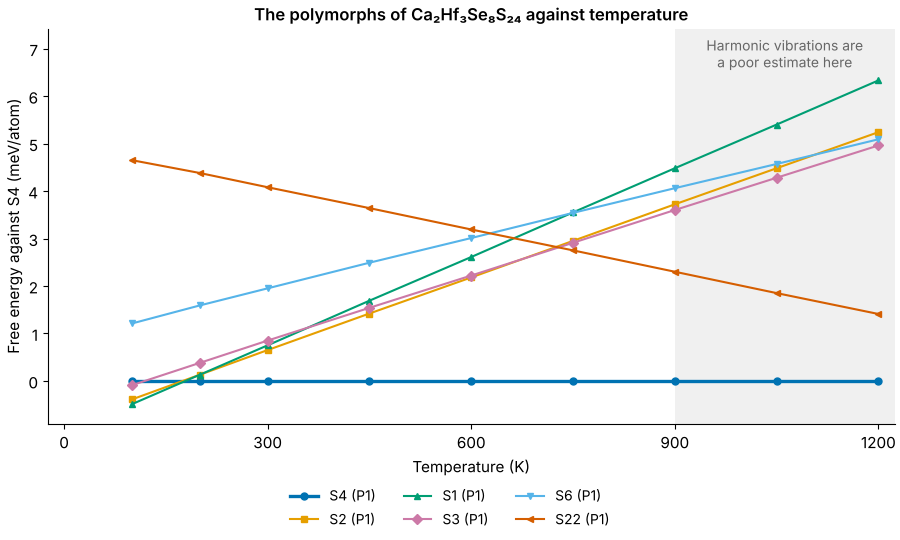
The free energies of the 6 polymorphs that come nearest to the lowest at some temperature up to 900 K, each with harmonic vibrations and any orderings of its own. The lowest is S1 at 100 K and S4 from 200 to 900 K. The next is S2 at 300 K, 0.7 meV/atom higher, and S22 at 900 K, 2.3 meV/atom higher.

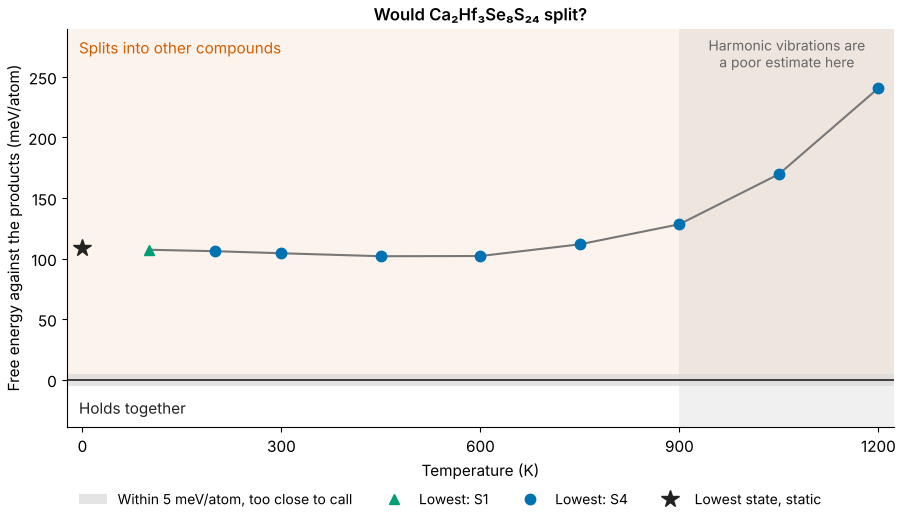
The free energy of the lowest polymorph against the lowest products at each temperature, in the learned potential with harmonic vibrations on both sides. It lies at +104.4 meV/atom at 300 K and +128.3 at 900 K. The products are CaS, HfS3, S and Se at 300 K, and CaS, HfS3, S8 gas and Se8 gas at 900 K. By 1200 K they are CaHfS3, HfS2, S2 gas and Se2 gas. They form no solid solutions, and nothing is allowed to melt.
